# The electronic structure of PoPtO3, state by state

The nominal charges in PoPtO3 are Po +2, Pt +4 and O -2. A search with the open learned potential PET-MAD (pet-mad-s v1.6.0), an open potential that learned r²SCAN found its low states, of which a few were chosen to stand for the rest. The states were relaxed in DFT (VASP 6.6.1, r²SCAN+rVV10, PAW, a cutoff of 600 eV, no spin-orbit coupling and no U), keeping their symmetry. They were picked by the potential's energies, as the lowest states of the close polymorphs and of some unlike ones, so some low states are left out. The relaxations used a coarser k-mesh than the final energies and bands. Spins started parallel, so other magnetic orders weren't tried here. A structure is given by its space group, its conventional cell in Å and degrees, and one atom of each site, with its Wyckoff position and fractional coordinates. Wave vectors and meshes refer to the primitive cell that was calculated, which isn't always the one printed. An atom's neighbours are those within 1.2 times the distance of its nearest, with each distance scaled by the two atoms' covalent radii, and any within the sum of those radii.

S1, an ordered state, has 20 atoms in the cell that was calculated.
Its relaxation, from the learned potential's structure, with the volume in Å³/atom, the pressure in GPa, the largest force in eV/Å and the energy in meV/atom above the last step's:
14.610 -1.39 0.458 +5.38
14.319 -0.36 0.715 +7.66
14.470 -0.42 0.240 +1.65
14.420 -0.06 0.188 +0.70
14.402 +0.20 0.423 +0.84
14.232 +1.00 0.525 +2.25
14.398 -0.17 0.212 +0.44
14.379 -0.08 0.160 +0.18
14.362 +0.18 0.091 +0.07
14.380 -0.09 0.037 +0.03
14.366 +0.04 0.021 0.00
14.373 -0.01 0.017 0.00
Relaxed:
Pnma; a 9.890, b 6.335, c 4.588, α 90.0, β 90.0, γ 90.0
Po 4c 0.705 0.750 0.420
Pt 4b 0.000 0.500 0.500
O 4c 0.398 0.750 0.848
O 8d 0.339 0.490 0.263
Po has 5 O at 2.15–2.27 Å; Pt has 4 O at 2.00 Å.
By those neighbours, the Po polyhedra share corners with one another and form sheets; the Pt polyhedra share corners with one another and form chains. All the bonds between cations and anions together form a three-dimensional network.

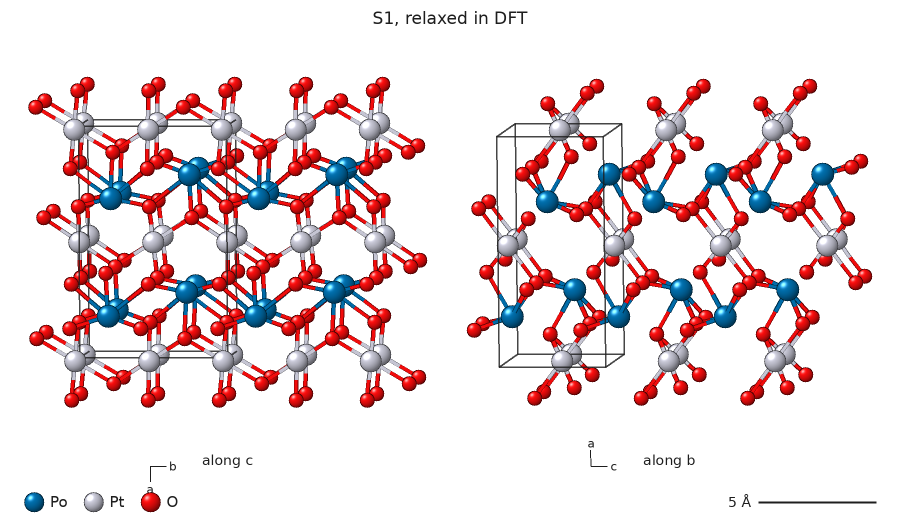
S1, relaxed in DFT, seen along c (left) and along b (right), with its conventional cell outlined.

Volume 14.37 Å³/atom. Energy 0.0 meV/atom above DFT's lowest, where the learned potential had 0.0 above its own lowest of these.
On the final k-mesh, 5×4×3, the largest force is 0.018 eV/Å.
The gap is 1.31 eV, and the smallest direct one 1.38 eV.
The valence top lies at Γ, and is, by the weights at the k-mesh's own edge, 43% Pt d, 30% O p, 11% Pt s, 8% Po s and 8% Po p. Its inverse masses along x, y and z are 1.67, 2.00 and 4.81 per electron mass.
The conduction bottom lies at 0.5 of the way from X to U, and is, by the weights at the k-mesh's own edge, 44% Po p, 20% O p, 16% Pt d, 8% O s and 5% Po s, 2-fold degenerate or nearly so. Its inverse masses along x, y and z, as a mean over those bands, are 1.31, 2.39 and 1.08 per electron mass.
The relaxation and the bands in r²SCAN+rVV10 took 2558 s on 16 CPU cores (AMD EPYC).
In our DFT code, on that code's own k-mesh, r²SCAN without rVV10 gives a gap of 1.34 eV and the hybrid with 11.2% exact exchange 1.99 eV. That share is 1/ε∞, with ε∞ = 8.95 from r²SCAN's linear response for this state. Adding the shift gives 1.96 eV.
The bands nearest the valence top, in eV from it:
Γ: -1.19 -0.74 -0.73 -0.59 -0.52 -0.52 -0.37 0.00 1.37 1.48 1.65 1.88 2.32 3.04 3.05 3.17
X: -1.12 -1.12 -0.82 -0.82 -0.56 -0.56 -0.52 -0.52 1.49 1.49 2.12 2.12 2.24 2.24 3.07 3.07
S: -0.95 -0.95 -0.95 -0.95 -0.76 -0.76 -0.76 -0.76 2.24 2.24 2.24 2.24 3.31 3.31 3.31 3.31
Y: -1.10 -1.10 -1.07 -1.07 -0.68 -0.68 -0.58 -0.58 2.13 2.13 2.53 2.53 2.98 2.98 3.05 3.05
Z: -1.08 -1.08 -0.90 -0.90 -0.68 -0.68 -0.58 -0.58 1.67 1.67 2.25 2.25 2.96 2.96 3.45 3.45
U: -1.09 -1.09 -0.71 -0.71 -0.56 -0.56 -0.55 -0.55 1.89 1.89 1.95 1.95 3.12 3.12 3.37 3.37
R: -0.88 -0.88 -0.88 -0.88 -0.82 -0.82 -0.82 -0.82 1.86 1.86 1.86 1.86 3.02 3.02 3.02 3.02
T: -1.10 -1.10 -0.87 -0.87 -0.80 -0.80 -0.60 -0.60 1.67 1.67 2.28 2.28 2.69 2.69 3.09 3.09
0.1 of the way from Γ to X: -1.18 -0.74 -0.73 -0.59 -0.53 -0.52 -0.37 -0.02 1.36 1.51 1.66 1.87 2.32 2.98 3.02 3.24
0.2 of the way from Γ to X: -1.17 -0.74 -0.72 -0.59 -0.55 -0.53 -0.38 -0.07 1.35 1.57 1.67 1.85 2.34 2.88 2.95 3.35
0.3 of the way from Γ to X: -1.16 -0.75 -0.71 -0.59 -0.58 -0.53 -0.39 -0.15 1.35 1.66 1.69 1.81 2.38 2.78 2.86 3.45
0.4 of the way from Γ to X: -1.14 -0.76 -0.69 -0.64 -0.58 -0.53 -0.40 -0.26 1.35 1.73 1.75 1.77 2.43 2.69 2.76 3.52
0.5 of the way from Γ to X: -1.11 -0.77 -0.70 -0.67 -0.58 -0.53 -0.41 -0.37 1.36 1.72 1.77 1.84 2.51 2.61 2.65 3.53
0.6 of the way from Γ to X: -1.09 -0.80 -0.77 -0.64 -0.57 -0.54 -0.50 -0.43 1.38 1.67 1.82 1.93 2.53 2.54 2.60 3.49
0.7 of the way from Γ to X: -1.08 -0.87 -0.79 -0.62 -0.62 -0.56 -0.54 -0.45 1.40 1.61 1.88 2.01 2.43 2.46 2.70 3.41
0.8 of the way from Γ to X: -1.08 -0.95 -0.81 -0.72 -0.60 -0.55 -0.55 -0.47 1.42 1.57 1.95 2.09 2.32 2.38 2.82 3.31
0.9 of the way from Γ to X: -1.12 -1.04 -0.82 -0.80 -0.58 -0.55 -0.54 -0.49 1.45 1.52 2.03 2.16 2.22 2.31 2.94 3.19
0.1 of the way from X to S: -1.11 -1.11 -0.83 -0.83 -0.56 -0.56 -0.52 -0.52 1.51 1.51 2.07 2.07 2.31 2.31 3.07 3.07
0.2 of the way from X to S: -1.10 -1.10 -0.86 -0.86 -0.56 -0.56 -0.53 -0.53 1.56 1.56 2.01 2.01 2.43 2.43 3.08 3.08
0.3 of the way from X to S: -1.08 -1.08 -0.88 -0.88 -0.57 -0.57 -0.54 -0.54 1.63 1.63 2.01 2.01 2.55 2.55 3.11 3.11
0.4 of the way from X to S: -1.08 -1.08 -0.90 -0.90 -0.59 -0.59 -0.57 -0.57 1.69 1.69 2.09 2.09 2.64 2.64 3.15 3.15
0.5 of the way from X to S: -1.08 -1.08 -0.89 -0.89 -0.63 -0.63 -0.60 -0.60 1.74 1.74 2.23 2.23 2.69 2.69 3.22 3.22
0.6 of the way from X to S: -1.08 -1.08 -0.88 -0.88 -0.68 -0.68 -0.63 -0.63 1.80 1.80 2.42 2.42 2.70 2.70 3.30 3.30
0.7 of the way from X to S: -1.07 -1.07 -0.86 -0.86 -0.74 -0.74 -0.66 -0.66 1.88 1.88 2.56 2.56 2.71 2.71 3.39 3.39
0.8 of the way from X to S: -1.04 -1.04 -0.85 -0.85 -0.79 -0.79 -0.69 -0.69 1.99 1.99 2.50 2.50 2.89 2.89 3.45 3.45
0.9 of the way from X to S: -1.00 -1.00 -0.90 -0.90 -0.78 -0.78 -0.72 -0.72 2.10 2.10 2.38 2.38 3.11 3.11 3.44 3.44
0.1 of the way from S to Y: -0.97 -0.97 -0.94 -0.94 -0.77 -0.77 -0.73 -0.73 2.21 2.21 2.27 2.27 3.27 3.27 3.34 3.34
0.2 of the way from S to Y: -0.99 -0.99 -0.95 -0.95 -0.77 -0.77 -0.71 -0.71 2.18 2.18 2.31 2.31 3.23 3.23 3.34 3.34
0.3 of the way from S to Y: -1.01 -1.01 -0.96 -0.96 -0.76 -0.76 -0.69 -0.69 2.16 2.16 2.35 2.35 3.19 3.19 3.31 3.31
0.4 of the way from S to Y: -1.04 -1.04 -0.98 -0.98 -0.74 -0.74 -0.66 -0.66 2.15 2.15 2.39 2.39 3.16 3.16 3.25 3.25
0.5 of the way from S to Y: -1.06 -1.06 -1.01 -1.01 -0.73 -0.73 -0.64 -0.64 2.14 2.14 2.42 2.42 3.13 3.13 3.18 3.18
0.6 of the way from S to Y: -1.08 -1.08 -1.03 -1.03 -0.71 -0.71 -0.62 -0.62 2.13 2.13 2.46 2.46 3.10 3.10 3.11 3.11
0.7 of the way from S to Y: -1.09 -1.09 -1.04 -1.04 -0.70 -0.70 -0.60 -0.60 2.13 2.13 2.49 2.49 3.06 3.06 3.08 3.08
0.8 of the way from S to Y: -1.10 -1.10 -1.06 -1.06 -0.69 -0.69 -0.59 -0.59 2.13 2.13 2.51 2.51 3.02 3.02 3.06 3.06
0.9 of the way from S to Y: -1.10 -1.10 -1.06 -1.06 -0.69 -0.69 -0.58 -0.58 2.13 2.13 2.53 2.53 2.99 2.99 3.05 3.05
0.1 of the way from Y to Γ: -1.09 -1.07 -1.05 -1.02 -0.69 -0.68 -0.60 -0.56 2.00 2.29 2.46 2.58 2.89 2.97 3.00 3.16
0.2 of the way from Y to Γ: -1.09 -0.98 -0.97 -0.96 -0.68 -0.67 -0.63 -0.53 1.88 2.39 2.45 2.58 2.70 2.94 3.03 3.21
0.3 of the way from Y to Γ: -1.08 -0.96 -0.89 -0.86 -0.68 -0.65 -0.61 -0.50 1.79 2.31 2.48 2.52 2.62 2.87 3.07 3.17
0.4 of the way from Y to Γ: -1.04 -0.99 -0.81 -0.78 -0.69 -0.66 -0.50 -0.48 1.72 2.19 2.32 2.39 2.70 2.79 3.12 3.14
0.5 of the way from Y to Γ: -1.04 -0.99 -0.74 -0.70 -0.69 -0.67 -0.45 -0.38 1.68 2.01 2.12 2.34 2.50 2.93 3.10 3.24
0.6 of the way from Y to Γ: -1.09 -0.92 -0.72 -0.69 -0.64 -0.63 -0.43 -0.26 1.66 1.84 1.90 2.31 2.32 3.03 3.09 3.27
0.7 of the way from Y to Γ: -1.13 -0.83 -0.73 -0.69 -0.59 -0.59 -0.41 -0.16 1.65 1.69 1.70 2.13 2.31 3.08 3.10 3.18
0.8 of the way from Y to Γ: -1.16 -0.76 -0.73 -0.66 -0.55 -0.55 -0.39 -0.07 1.53 1.57 1.65 2.00 2.31 3.06 3.11 3.14
0.9 of the way from Y to Γ: -1.18 -0.74 -0.74 -0.61 -0.53 -0.53 -0.38 -0.02 1.42 1.50 1.65 1.91 2.31 3.05 3.06 3.16
0.1 of the way from Γ to Z: -1.18 -0.75 -0.73 -0.59 -0.53 -0.52 -0.38 -0.03 1.38 1.49 1.64 1.86 2.34 3.08 3.10 3.15
0.2 of the way from Γ to Z: -1.17 -0.77 -0.73 -0.59 -0.54 -0.53 -0.40 -0.12 1.40 1.50 1.63 1.82 2.41 3.08 3.15 3.28
0.3 of the way from Γ to Z: -1.16 -0.80 -0.72 -0.59 -0.56 -0.55 -0.42 -0.25 1.43 1.52 1.65 1.80 2.51 2.96 3.25 3.53
0.4 of the way from Γ to Z: -1.15 -0.84 -0.72 -0.59 -0.58 -0.57 -0.45 -0.41 1.49 1.52 1.72 1.82 2.63 2.81 3.36 3.55
0.5 of the way from Γ to Z: -1.15 -0.89 -0.71 -0.61 -0.61 -0.60 -0.58 -0.47 1.51 1.55 1.85 1.90 2.66 2.76 3.46 3.50
0.6 of the way from Γ to Z: -1.16 -0.93 -0.73 -0.70 -0.67 -0.63 -0.60 -0.50 1.50 1.63 2.00 2.03 2.51 2.90 3.45 3.53
0.7 of the way from Γ to Z: -1.18 -0.97 -0.84 -0.73 -0.70 -0.65 -0.60 -0.52 1.52 1.70 2.10 2.25 2.38 3.05 3.38 3.58
0.8 of the way from Γ to Z: -1.18 -0.99 -0.89 -0.81 -0.69 -0.67 -0.60 -0.54 1.55 1.73 2.18 2.30 2.49 3.19 3.29 3.55
0.9 of the way from Γ to Z: -1.14 -1.02 -0.90 -0.87 -0.69 -0.68 -0.59 -0.56 1.61 1.72 2.23 2.26 2.73 3.15 3.33 3.51
0.1 of the way from Z to U: -1.07 -1.07 -0.89 -0.89 -0.68 -0.68 -0.58 -0.58 1.67 1.67 2.25 2.25 2.96 2.96 3.45 3.45
0.2 of the way from Z to U: -1.07 -1.07 -0.87 -0.87 -0.68 -0.68 -0.57 -0.57 1.68 1.68 2.24 2.24 2.97 2.97 3.45 3.45
0.3 of the way from Z to U: -1.06 -1.06 -0.83 -0.83 -0.69 -0.69 -0.57 -0.57 1.69 1.69 2.22 2.22 2.99 2.99 3.44 3.44
0.4 of the way from Z to U: -1.06 -1.06 -0.78 -0.78 -0.69 -0.69 -0.57 -0.57 1.70 1.70 2.19 2.19 3.00 3.00 3.44 3.44
0.5 of the way from Z to U: -1.07 -1.07 -0.72 -0.72 -0.70 -0.70 -0.56 -0.56 1.73 1.73 2.16 2.16 3.03 3.03 3.43 3.43
0.6 of the way from Z to U: -1.07 -1.07 -0.70 -0.70 -0.67 -0.67 -0.56 -0.56 1.75 1.75 2.12 2.12 3.06 3.06 3.41 3.41
0.7 of the way from Z to U: -1.08 -1.08 -0.70 -0.70 -0.63 -0.63 -0.55 -0.55 1.78 1.78 2.07 2.07 3.08 3.08 3.40 3.40
0.8 of the way from Z to U: -1.08 -1.08 -0.71 -0.71 -0.59 -0.59 -0.55 -0.55 1.82 1.82 2.02 2.02 3.10 3.10 3.38 3.38
0.9 of the way from Z to U: -1.08 -1.08 -0.71 -0.71 -0.57 -0.57 -0.55 -0.55 1.86 1.86 1.98 1.98 3.12 3.12 3.38 3.38
0.1 of the way from U to R: -1.08 -1.08 -0.72 -0.72 -0.57 -0.57 -0.55 -0.55 1.92 1.92 1.94 1.94 3.06 3.06 3.40 3.40
0.2 of the way from U to R: -1.07 -1.07 -0.76 -0.76 -0.58 -0.58 -0.57 -0.57 1.93 1.93 1.99 1.99 2.94 2.94 3.30 3.30
0.3 of the way from U to R: -1.05 -1.05 -0.82 -0.82 -0.59 -0.59 -0.59 -0.59 1.90 1.90 2.09 2.09 2.80 2.80 3.21 3.21
0.4 of the way from U to R: -1.03 -1.03 -0.89 -0.89 -0.61 -0.61 -0.61 -0.61 1.87 1.87 2.21 2.21 2.67 2.67 3.14 3.14
0.5 of the way from U to R: -1.00 -1.00 -0.95 -0.95 -0.63 -0.63 -0.62 -0.62 1.84 1.84 2.28 2.28 2.60 2.60 3.10 3.10
0.6 of the way from U to R: -1.00 -1.00 -0.97 -0.97 -0.66 -0.66 -0.65 -0.65 1.82 1.82 2.23 2.23 2.66 2.66 3.06 3.06
0.7 of the way from U to R: -1.04 -1.04 -0.94 -0.94 -0.70 -0.70 -0.67 -0.67 1.80 1.80 2.12 2.12 2.77 2.77 3.05 3.05
0.8 of the way from U to R: -1.06 -1.06 -0.91 -0.91 -0.73 -0.73 -0.72 -0.72 1.80 1.80 2.02 2.02 2.89 2.89 3.04 3.04
0.9 of the way from U to R: -0.99 -0.99 -0.87 -0.87 -0.78 -0.78 -0.78 -0.78 1.82 1.82 1.93 1.93 2.97 2.97 3.04 3.04
0.1 of the way from R to T: -0.93 -0.93 -0.85 -0.85 -0.82 -0.82 -0.80 -0.80 1.82 1.82 1.91 1.91 2.98 2.98 3.05 3.05
0.2 of the way from R to T: -0.97 -0.97 -0.83 -0.83 -0.83 -0.83 -0.77 -0.77 1.78 1.78 1.97 1.97 2.94 2.94 3.08 3.08
0.3 of the way from R to T: -1.01 -1.01 -0.84 -0.84 -0.82 -0.82 -0.74 -0.74 1.75 1.75 2.02 2.02 2.90 2.90 3.10 3.10
0.4 of the way from R to T: -1.04 -1.04 -0.84 -0.84 -0.81 -0.81 -0.70 -0.70 1.73 1.73 2.07 2.07 2.85 2.85 3.11 3.11
0.5 of the way from R to T: -1.07 -1.07 -0.85 -0.85 -0.81 -0.81 -0.68 -0.68 1.70 1.70 2.13 2.13 2.81 2.81 3.11 3.11
0.6 of the way from R to T: -1.08 -1.08 -0.86 -0.86 -0.80 -0.80 -0.65 -0.65 1.69 1.69 2.18 2.18 2.77 2.77 3.11 3.11
0.7 of the way from R to T: -1.09 -1.09 -0.86 -0.86 -0.80 -0.80 -0.63 -0.63 1.68 1.68 2.22 2.22 2.74 2.74 3.11 3.11
0.8 of the way from R to T: -1.09 -1.09 -0.86 -0.86 -0.80 -0.80 -0.61 -0.61 1.67 1.67 2.25 2.25 2.71 2.71 3.10 3.10
0.9 of the way from R to T: -1.10 -1.10 -0.87 -0.87 -0.80 -0.80 -0.60 -0.60 1.67 1.67 2.27 2.27 2.70 2.70 3.09 3.09
0.1 of the way from T to Z: -1.09 -1.09 -0.87 -0.87 -0.80 -0.80 -0.60 -0.60 1.68 1.68 2.30 2.30 2.65 2.65 3.12 3.12
0.2 of the way from T to Z: -1.11 -1.11 -0.88 -0.88 -0.79 -0.79 -0.60 -0.60 1.70 1.70 2.35 2.35 2.58 2.58 3.20 3.20
0.3 of the way from T to Z: -1.13 -1.13 -0.89 -0.89 -0.78 -0.78 -0.60 -0.60 1.73 1.73 2.36 2.36 2.55 2.55 3.29 3.29
0.4 of the way from T to Z: -1.12 -1.12 -0.90 -0.90 -0.76 -0.76 -0.61 -0.61 1.77 1.77 2.29 2.29 2.64 2.64 3.37 3.37
0.5 of the way from T to Z: -1.09 -1.09 -0.94 -0.94 -0.73 -0.73 -0.62 -0.62 1.80 1.80 2.20 2.20 2.76 2.76 3.42 3.42
0.6 of the way from T to Z: -1.05 -1.05 -0.97 -0.97 -0.71 -0.71 -0.61 -0.61 1.81 1.81 2.16 2.16 2.88 2.88 3.39 3.39
0.7 of the way from T to Z: -1.04 -1.04 -0.98 -0.98 -0.70 -0.70 -0.60 -0.60 1.77 1.77 2.17 2.17 2.96 2.96 3.39 3.39
0.8 of the way from T to Z: -1.06 -1.06 -0.95 -0.95 -0.69 -0.69 -0.59 -0.59 1.72 1.72 2.20 2.20 2.98 2.98 3.42 3.42
0.9 of the way from T to Z: -1.07 -1.07 -0.92 -0.92 -0.68 -0.68 -0.58 -0.58 1.68 1.68 2.24 2.24 2.97 2.97 3.44 3.44
0.1 of the way from X to U: -1.09 -1.09 -0.83 -0.83 -0.57 -0.57 -0.52 -0.52 1.47 1.47 2.14 2.14 2.26 2.26 3.07 3.07
0.2 of the way from X to U: -1.03 -1.03 -0.84 -0.84 -0.57 -0.57 -0.54 -0.54 1.41 1.41 2.20 2.20 2.31 2.31 3.07 3.07
0.3 of the way from X to U: -1.00 -1.00 -0.83 -0.83 -0.59 -0.59 -0.55 -0.55 1.35 1.35 2.29 2.29 2.38 2.38 3.07 3.07
0.4 of the way from X to U: -1.00 -1.00 -0.80 -0.80 -0.62 -0.62 -0.56 -0.56 1.31 1.31 2.39 2.39 2.46 2.46 3.06 3.06
0.5 of the way from X to U: -1.02 -1.02 -0.74 -0.74 -0.64 -0.64 -0.56 -0.56 1.31 1.31 2.50 2.50 2.52 2.52 3.04 3.04
0.6 of the way from X to U: -1.04 -1.04 -0.68 -0.68 -0.67 -0.67 -0.56 -0.56 1.35 1.35 2.50 2.50 2.65 2.65 3.03 3.03
0.7 of the way from X to U: -1.06 -1.06 -0.69 -0.69 -0.63 -0.63 -0.56 -0.56 1.45 1.45 2.41 2.41 2.79 2.79 3.08 3.08
0.8 of the way from X to U: -1.08 -1.08 -0.70 -0.70 -0.60 -0.60 -0.55 -0.55 1.58 1.58 2.27 2.27 2.93 2.93 3.17 3.17
0.9 of the way from X to U: -1.08 -1.08 -0.71 -0.71 -0.57 -0.57 -0.55 -0.55 1.74 1.74 2.10 2.10 3.06 3.06 3.28 3.28
0.1 of the way from Y to T: -1.11 -1.11 -1.05 -1.05 -0.69 -0.69 -0.58 -0.58 2.13 2.13 2.49 2.49 3.00 3.00 3.07 3.07
0.2 of the way from Y to T: -1.12 -1.12 -1.01 -1.01 -0.70 -0.70 -0.58 -0.58 2.14 2.14 2.40 2.40 3.04 3.04 3.11 3.11
0.3 of the way from Y to T: -1.12 -1.12 -0.96 -0.96 -0.72 -0.72 -0.59 -0.59 2.14 2.14 2.28 2.28 3.09 3.09 3.18 3.18
0.4 of the way from Y to T: -1.11 -1.11 -0.92 -0.92 -0.73 -0.73 -0.60 -0.60 2.12 2.12 2.18 2.18 3.10 3.10 3.24 3.24
0.5 of the way from Y to T: -1.10 -1.10 -0.89 -0.89 -0.73 -0.73 -0.60 -0.60 2.01 2.01 2.19 2.19 3.07 3.07 3.23 3.23
0.6 of the way from Y to T: -1.10 -1.10 -0.88 -0.88 -0.74 -0.74 -0.60 -0.60 1.90 1.90 2.21 2.21 2.99 2.99 3.19 3.19
0.7 of the way from Y to T: -1.10 -1.10 -0.87 -0.87 -0.76 -0.76 -0.59 -0.59 1.80 1.80 2.23 2.23 2.88 2.88 3.15 3.15
0.8 of the way from Y to T: -1.09 -1.09 -0.87 -0.87 -0.78 -0.78 -0.59 -0.59 1.73 1.73 2.26 2.26 2.79 2.79 3.12 3.12
0.9 of the way from Y to T: -1.09 -1.09 -0.87 -0.87 -0.79 -0.79 -0.60 -0.60 1.69 1.69 2.27 2.27 2.72 2.72 3.10 3.10
0.1 of the way from S to R: -0.96 -0.96 -0.96 -0.96 -0.75 -0.75 -0.75 -0.75 2.25 2.25 2.25 2.25 3.25 3.25 3.25 3.25
0.2 of the way from S to R: -0.97 -0.97 -0.97 -0.97 -0.75 -0.75 -0.75 -0.75 2.26 2.26 2.26 2.26 3.13 3.13 3.13 3.13
0.3 of the way from S to R: -0.98 -0.98 -0.98 -0.98 -0.74 -0.74 -0.74 -0.74 2.27 2.27 2.27 2.27 3.01 3.01 3.01 3.01
0.4 of the way from S to R: -0.98 -0.98 -0.98 -0.98 -0.74 -0.74 -0.74 -0.74 2.25 2.25 2.25 2.25 2.93 2.93 2.93 2.93
0.5 of the way from S to R: -0.97 -0.97 -0.97 -0.97 -0.75 -0.75 -0.75 -0.75 2.19 2.19 2.19 2.19 2.90 2.90 2.90 2.90
0.6 of the way from S to R: -0.96 -0.96 -0.96 -0.96 -0.76 -0.76 -0.76 -0.76 2.10 2.10 2.10 2.10 2.91 2.91 2.91 2.91
0.7 of the way from S to R: -0.93 -0.93 -0.93 -0.93 -0.77 -0.77 -0.77 -0.77 2.01 2.01 2.01 2.01 2.95 2.95 2.95 2.95
0.8 of the way from S to R: -0.91 -0.91 -0.91 -0.91 -0.79 -0.79 -0.79 -0.79 1.93 1.93 1.93 1.93 2.98 2.98 2.98 2.98
0.9 of the way from S to R: -0.89 -0.89 -0.89 -0.89 -0.81 -0.81 -0.81 -0.81 1.88 1.88 1.88 1.88 3.01 3.01 3.01 3.01
The density of states per eV and atom, smeared by 0.1 eV, against the energy in eV from the valence top. An orbital's share counts only what lies in the atoms' spheres. Energies with no states are left out. Columns: total, O p, Pt s, Pt d, Po p.
-8.0: 0.42 0.18 0.08 0.07 0.05
-7.8: 0.64 0.27 0.07 0.12 0.07
-7.6: 0.69 0.28 0.06 0.13 0.08
-7.4: 0.30 0.13 0.02 0.06 0.03
-7.2: 0.48 0.21 0.04 0.09 0.05
-7.0: 0.78 0.34 0.08 0.14 0.08
-6.8: 0.72 0.32 0.11 0.11 0.07
-6.6: 0.59 0.27 0.11 0.08 0.06
-6.4: 0.60 0.28 0.15 0.08 0.05
-6.2: 0.56 0.26 0.11 0.07 0.05
-6.0: 0.54 0.25 0.07 0.09 0.04
-5.8: 0.52 0.24 0.04 0.09 0.04
-5.6: 0.52 0.24 0.03 0.09 0.04
-5.4: 0.57 0.27 0.03 0.09 0.04
-5.2: 0.68 0.32 0.02 0.13 0.04
-5.0: 0.79 0.37 0.02 0.15 0.03
-4.8: 0.64 0.31 0.01 0.13 0.03
-4.6: 0.72 0.36 0.01 0.14 0.03
-4.4: 0.64 0.32 0.01 0.13 0.02
-4.2: 0.94 0.48 0.02 0.18 0.03
-4.0: 0.94 0.50 0.02 0.17 0.03
-3.8: 0.84 0.46 0.02 0.13 0.02
-3.6: 0.90 0.48 0.04 0.14 0.03
-3.4: 0.70 0.38 0.03 0.11 0.02
-3.2: 0.76 0.43 0.03 0.10 0.02
-3.0: 0.91 0.54 0.03 0.10 0.01
-2.8: 0.58 0.33 0.03 0.09 0.01
-2.6: 0.49 0.16 0.06 0.19 0.01
-2.4: 0.65 0.14 0.11 0.34 0.02
-2.2: 0.47 0.09 0.09 0.26 0.01
-2.0: 0.48 0.08 0.08 0.28 0.01
-1.8: 0.45 0.08 0.04 0.27 0.02
-1.6: 0.38 0.08 0.03 0.22 0.02
-1.4: 0.59 0.14 0.05 0.33 0.02
-1.2: 0.72 0.18 0.06 0.40 0.02
-1.0: 1.05 0.27 0.07 0.59 0.02
-0.8: 1.13 0.32 0.08 0.62 0.02
-0.6: 1.21 0.31 0.16 0.70 0.03
-0.4: 0.32 0.09 0.04 0.18 0.01
-0.2: 0.01 0.00 0.00 0.01 0.00
0.0: 0.01 0.00 0.00 0.00 0.00
1.2: 0.02 0.00 0.00 0.00 0.01
1.4: 0.12 0.02 0.00 0.02 0.03
1.6: 0.26 0.04 0.00 0.06 0.07
1.8: 0.41 0.07 0.01 0.09 0.11
2.0: 0.34 0.06 0.01 0.07 0.09
2.2: 0.52 0.10 0.01 0.10 0.14
2.4: 0.37 0.07 0.01 0.08 0.10
2.6: 0.31 0.07 0.01 0.08 0.07
2.8: 0.49 0.11 0.01 0.13 0.11
3.0: 0.41 0.10 0.01 0.11 0.08
3.2: 0.54 0.14 0.01 0.14 0.12
3.4: 0.34 0.09 0.01 0.09 0.07
3.6: 0.44 0.12 0.01 0.10 0.09
3.8: 0.38 0.11 0.01 0.06 0.10
4.0: 0.44 0.12 0.01 0.07 0.11
4.2: 0.50 0.14 0.01 0.08 0.12
4.4: 0.50 0.14 0.02 0.07 0.13
4.6: 0.50 0.15 0.02 0.06 0.13
4.8: 0.41 0.12 0.02 0.06 0.11
5.0: 0.33 0.10 0.02 0.05 0.09
5.2: 0.24 0.07 0.01 0.03 0.08
5.4: 0.13 0.03 0.00 0.02 0.05
5.6: 0.01 0.00 0.00 0.00 0.00
5.8: 0.01 0.00 0.00 0.00 0.00
6.0: 0.01 0.00 0.01 0.00 0.00
6.4: 0.03 0.00 0.02 0.00 0.00
6.6: 0.05 0.01 0.04 0.00 0.01
6.8: 0.05 0.01 0.04 0.00 0.01
7.0: 0.12 0.02 0.09 0.01 0.02
7.2: 0.22 0.04 0.16 0.02 0.03
7.4: 0.37 0.06 0.27 0.02 0.05
7.6: 0.42 0.08 0.34 0.03 0.07
7.8: 0.36 0.06 0.28 0.02 0.06
8.0: 0.19 0.03 0.14 0.01 0.03
8.2: 0.16 0.02 0.08 0.01 0.03
8.4: 0.29 0.04 0.18 0.01 0.04
8.6: 0.38 0.05 0.13 0.01 0.05
8.8: 0.46 0.06 0.12 0.01 0.06
9.0: 0.44 0.06 0.13 0.01 0.06
9.2: 0.44 0.06 0.17 0.01 0.05
9.4: 0.34 0.04 0.09 0.01 0.04
9.6: 0.41 0.05 0.12 0.01 0.05
9.8: 0.50 0.06 0.09 0.01 0.05
10.0: 0.55 0.07 0.07 0.01 0.06
10.2: 0.40 0.05 0.03 0.01 0.04
10.4: 0.36 0.05 0.03 0.01 0.03
10.6: 0.27 0.03 0.02 0.01 0.02
10.8: 0.54 0.06 0.06 0.01 0.03
11.0: 0.44 0.04 0.04 0.01 0.03
11.2: 0.20 0.02 0.02 0.00 0.01
11.4: 0.15 0.02 0.01 0.00 0.01
11.6: 0.46 0.05 0.06 0.01 0.02
11.8: 0.40 0.05 0.04 0.01 0.02
12.0: 0.41 0.04 0.03 0.01 0.03
12.2: 0.29 0.02 0.04 0.01 0.02
12.4: 0.33 0.03 0.05 0.01 0.02
12.6: 0.36 0.04 0.07 0.01 0.01
12.8: 0.42 0.04 0.06 0.01 0.02
13.0: 0.41 0.04 0.06 0.01 0.01
13.2: 0.49 0.04 0.06 0.01 0.01
13.4: 0.43 0.04 0.07 0.01 0.01

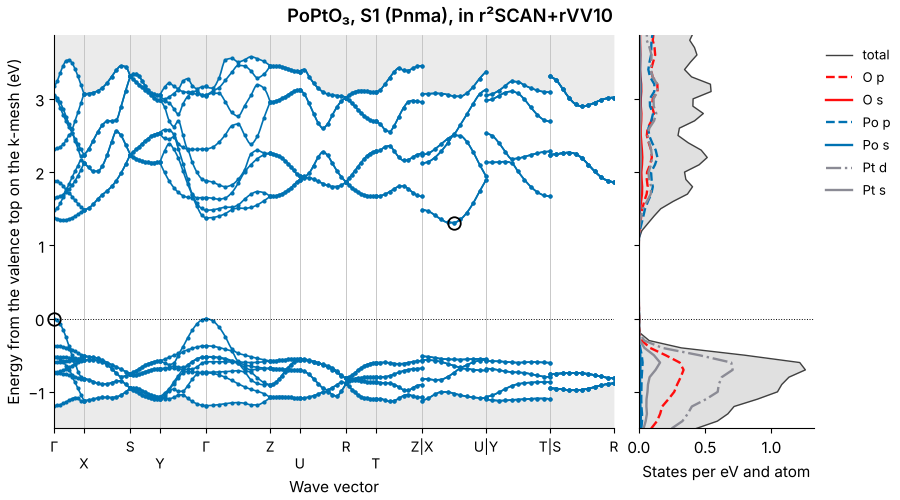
Bands and density of states of S1, in its cell of 20 atoms. The gap is 1.31 eV and indirect. The valence top lies at Γ with most weight on Pt d, and the conduction bottom between X and U with most on Po p. Dots are calculated levels and lines join them in order of energy; only 16 bands round the valence top were kept, and any others lie in the grey areas. Rings mark the band edges.

S2, an ordered state, has 10 atoms in the cell that was calculated.
Its relaxation, from the learned potential's structure, with the volume in Å³/atom, the pressure in GPa, the largest force in eV/Å and the energy in meV/atom above the last step's:
14.284 -1.59 0.376 +5.32
14.000 -0.05 0.412 +4.83
13.989 +1.73 1.075 +10.97
13.899 +0.59 0.256 +3.19
14.056 -0.07 0.332 +2.79
14.147 -0.11 0.739 +8.04
13.909 -0.02 0.420 +4.43
14.034 -0.10 0.060 +0.25
13.972 +0.16 0.106 +0.58
14.009 -0.03 0.033 +0.02
13.991 0.00 0.039 +0.04
13.996 -0.01 0.005 0.00
Relaxed:
P21/m; a 4.433, b 6.078, c 5.260, α 90.0, β 99.0, γ 90.0
Po 2e 0.605 0.250 0.836
Pt 2c 0.000 0.000 0.500
O 4f 0.257 0.493 0.848
O 2e 0.283 0.250 0.447
Po has 5 O at 2.14–2.31 Å; Pt has 4 O at 2.00–2.02 Å.
By those neighbours, the Po polyhedra share edges with one another and form chains; the Pt polyhedra share corners with one another and form chains. All the bonds between cations and anions together form sheets.

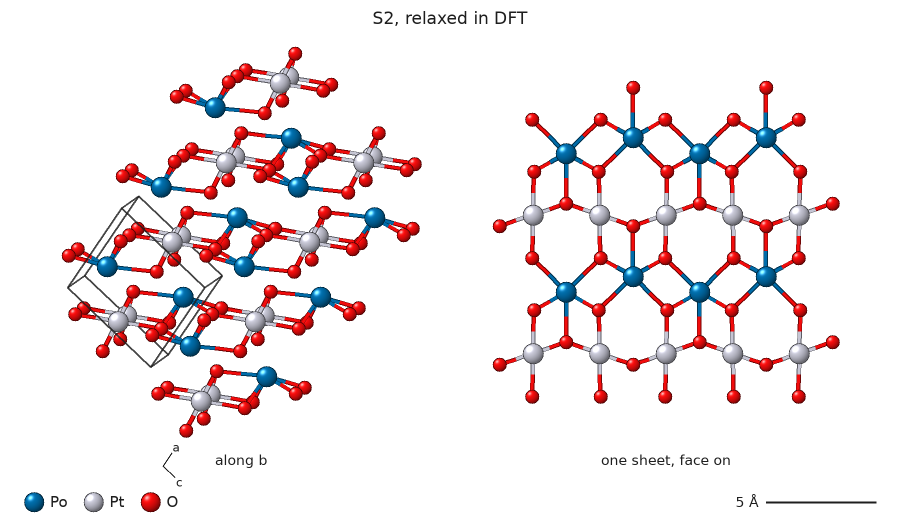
S2, relaxed in DFT, seen along b (left) and as one sheet, face on (right), with its conventional cell outlined.

Volume 14.00 Å³/atom. Energy +51.1 meV/atom above DFT's lowest, where the learned potential had +20.7 above its own lowest of these.
On the final k-mesh, 8×7×6, the largest force is 0.011 eV/Å.
The gap is 0.15 eV, and the smallest direct one 0.44 eV.
The valence top lies at B, and is, by the weights at the k-mesh's own edge, 40% Pt d, 25% O p, 16% Pt s, 11% Po p and 6% Po s. Its inverse masses along x, y and z are 3.09, 1.44 and 1.82 per electron mass.
The conduction bottom lies at 0.5 of the way from Γ to A, and is, by the weights at the k-mesh's own edge, 43% Po p, 26% Pt d, 13% O p, 9% O s and 4% Po s. Its inverse masses along x, y and z are 3.02, 7.15 and 3.76 per electron mass.
The relaxation and the bands in r²SCAN+rVV10 took 2774 s on 16 CPU cores (Intel(R) Xeon(R) Processor @ 2.80GHz).
In our DFT code, on that code's own k-mesh, r²SCAN without rVV10 gives a gap of 0.24 eV and the hybrid with 11.2% exact exchange 0.83 eV. That share is 1/ε∞, with ε∞ = 8.95 from r²SCAN's linear response for S1, since this one's own ε∞ wasn't calculated. Adding the shift gives 0.74 eV.
The bands nearest the valence top, in eV from it:
Γ: -2.82 -2.69 -2.32 -1.46 -1.42 -0.74 -0.74 -0.22 1.37 1.67 2.26 2.89 3.41 3.93 4.60 5.58
Z: -2.26 -2.26 -1.56 -1.56 -1.14 -1.14 -0.85 -0.85 1.46 1.46 3.18 3.18 3.38 3.38 4.74 4.74
D: -2.60 -2.60 -1.22 -1.22 -1.03 -1.03 -0.75 -0.75 2.79 2.79 2.93 2.93 3.78 3.78 4.48 4.48
B: -2.59 -2.58 -2.16 -1.86 -1.31 -0.80 -0.22 0.05 1.00 1.92 2.58 3.21 3.57 4.04 4.80 4.94
A: -2.55 -2.55 -2.27 -1.34 -1.08 -0.83 -0.67 -0.25 1.47 2.30 2.60 2.81 3.47 3.67 4.88 5.80
E: -1.76 -1.76 -1.57 -1.57 -1.15 -1.15 -0.89 -0.89 1.23 1.23 3.47 3.47 4.31 4.31 4.50 4.50
C_2: -2.27 -2.27 -1.28 -1.28 -1.17 -1.17 -0.70 -0.70 2.35 2.35 3.19 3.19 3.62 3.62 4.02 4.02
Y_2: -2.46 -2.39 -1.90 -1.49 -1.39 -0.81 -0.35 -0.08 0.70 2.52 3.17 3.27 3.50 4.11 4.28 4.79
0.25 of the way from Γ to Z: -2.80 -2.64 -2.11 -1.50 -1.40 -0.78 -0.76 -0.39 1.35 1.90 2.20 2.82 3.52 3.96 4.45 5.69
0.5 of the way from Γ to Z: -2.91 -2.24 -1.77 -1.56 -1.31 -0.95 -0.81 -0.64 1.33 1.98 2.38 2.78 3.79 3.91 4.12 5.48
0.75 of the way from Γ to Z: -2.64 -2.06 -1.61 -1.54 -1.20 -1.14 -0.89 -0.75 1.34 1.68 2.90 2.91 3.58 3.72 4.30 5.15
0.25 of the way from Z to D: -2.26 -2.26 -1.49 -1.49 -1.11 -1.11 -0.85 -0.85 1.66 1.66 3.06 3.06 3.56 3.56 4.65 4.65
0.5 of the way from Z to D: -2.39 -2.39 -1.29 -1.29 -1.06 -1.06 -0.85 -0.85 2.12 2.12 2.96 2.96 3.80 3.80 4.48 4.48
0.75 of the way from Z to D: -2.54 -2.54 -1.22 -1.22 -1.03 -1.03 -0.80 -0.80 2.59 2.59 2.92 2.92 3.85 3.85 4.43 4.43
0.25 of the way from D to B: -2.57 -2.40 -1.51 -1.20 -1.07 -1.05 -0.91 -0.45 2.43 2.57 2.92 3.26 3.68 3.94 4.16 4.80
0.5 of the way from D to B: -2.37 -2.18 -1.87 -1.58 -1.18 -1.06 -0.68 -0.21 1.90 2.26 2.85 3.44 3.46 4.04 4.24 4.99
0.75 of the way from D to B: -2.36 -2.29 -2.21 -1.79 -1.27 -0.91 -0.41 -0.03 1.32 2.02 2.67 3.26 3.55 4.04 4.58 5.02
0.25 of the way from B to Γ: -2.65 -2.52 -2.16 -1.82 -1.32 -0.77 -0.23 -0.09 1.07 1.79 2.60 3.11 3.69 4.02 4.65 5.06
0.5 of the way from B to Γ: -2.71 -2.55 -2.20 -1.67 -1.36 -0.72 -0.38 -0.24 1.22 1.58 2.52 3.06 3.69 4.00 4.45 5.36
0.75 of the way from B to Γ: -2.84 -2.65 -2.27 -1.50 -1.41 -0.72 -0.64 -0.23 1.34 1.56 2.33 3.22 3.25 3.98 4.53 5.66
0.25 of the way from Γ to A: -2.66 -2.65 -2.03 -1.45 -1.35 -0.74 -0.70 -0.22 0.76 1.43 2.59 3.34 3.39 3.90 4.57 5.52
0.5 of the way from Γ to A: -2.65 -2.52 -1.45 -1.41 -1.26 -0.73 -0.70 -0.24 0.20 1.53 2.95 3.23 3.55 3.98 4.43 5.49
0.75 of the way from Γ to A: -2.63 -2.53 -1.79 -1.37 -1.16 -0.81 -0.69 -0.26 0.84 2.12 2.75 2.99 3.47 3.91 4.61 5.68
0.25 of the way from A to E: -2.94 -2.12 -2.08 -1.39 -1.07 -0.87 -0.70 -0.34 1.44 1.97 2.88 2.96 3.41 3.79 4.82 5.70
0.5 of the way from A to E: -2.62 -1.77 -1.76 -1.50 -1.09 -0.93 -0.79 -0.57 1.35 1.58 3.19 3.35 3.39 3.99 4.70 5.40
0.75 of the way from A to E: -2.19 -1.65 -1.55 -1.53 -1.20 -0.93 -0.92 -0.83 1.26 1.32 3.40 3.43 3.87 4.19 4.55 4.97
0.25 of the way from E to Z: -2.02 -2.02 -1.58 -1.58 -1.15 -1.15 -0.84 -0.84 1.45 1.45 3.17 3.17 4.21 4.21 4.60 4.60
0.5 of the way from E to Z: -2.40 -2.40 -1.58 -1.58 -1.15 -1.15 -0.85 -0.85 1.94 1.94 2.58 2.58 4.02 4.02 4.63 4.63
0.75 of the way from E to Z: -2.41 -2.41 -1.57 -1.57 -1.15 -1.15 -0.86 -0.86 1.77 1.77 2.71 2.71 3.70 3.70 4.71 4.71
0.25 of the way from Z to C_2: -2.26 -2.26 -1.54 -1.54 -1.11 -1.11 -0.83 -0.83 1.64 1.64 3.00 3.00 3.54 3.54 4.65 4.65
0.5 of the way from Z to C_2: -2.34 -2.34 -1.42 -1.42 -1.08 -1.08 -0.78 -0.78 2.08 2.08 2.80 2.80 3.65 3.65 4.45 4.45
0.75 of the way from Z to C_2: -2.31 -2.31 -1.34 -1.34 -1.12 -1.12 -0.71 -0.71 2.36 2.36 2.92 2.92 3.63 3.63 4.21 4.21
0.25 of the way from C_2 to Y_2: -2.33 -2.28 -1.42 -1.25 -1.24 -1.08 -0.78 -0.52 2.05 2.45 3.20 3.22 3.62 3.67 3.75 4.43
0.5 of the way from C_2 to Y_2: -2.43 -2.29 -1.50 -1.46 -1.31 -0.95 -0.56 -0.39 1.52 2.55 3.01 3.41 3.57 3.74 3.92 4.74
0.75 of the way from C_2 to Y_2: -2.41 -2.33 -1.78 -1.47 -1.36 -0.85 -0.35 -0.26 0.98 2.56 3.00 3.43 3.49 4.06 4.06 4.84
0.25 of the way from Y_2 to Γ: -2.55 -2.42 -1.81 -1.39 -1.33 -0.79 -0.64 -0.10 0.88 2.58 2.85 3.30 3.54 3.87 4.30 4.96
0.5 of the way from Y_2 to Γ: -2.76 -2.49 -1.73 -1.63 -1.33 -0.74 -0.70 -0.15 1.06 2.33 2.77 3.28 3.28 3.56 4.43 5.26
0.75 of the way from Y_2 to Γ: -2.81 -2.65 -2.19 -1.49 -1.35 -0.73 -0.70 -0.20 1.22 1.87 2.61 2.99 3.19 3.81 4.56 5.56
The density of states per eV and atom, smeared by 0.1 eV, against the energy in eV from the valence top. An orbital's share counts only what lies in the atoms' spheres. Energies with no states are left out. Columns: total, O p, Pt s, Pt d, Po p.
-8.0: 0.27 0.11 0.03 0.05 0.03
-7.8: 0.46 0.20 0.06 0.09 0.05
-7.6: 0.40 0.17 0.07 0.07 0.04
-7.4: 0.55 0.23 0.07 0.09 0.06
-7.2: 0.61 0.26 0.08 0.10 0.06
-7.0: 0.70 0.29 0.08 0.13 0.07
-6.8: 0.65 0.27 0.09 0.11 0.06
-6.6: 0.66 0.27 0.09 0.11 0.07
-6.4: 0.65 0.27 0.10 0.10 0.06
-6.2: 0.68 0.29 0.11 0.11 0.06
-6.0: 0.64 0.27 0.09 0.11 0.06
-5.8: 0.64 0.28 0.07 0.12 0.05
-5.6: 0.63 0.28 0.07 0.12 0.04
-5.4: 0.49 0.22 0.04 0.09 0.03
-5.2: 0.59 0.26 0.04 0.12 0.03
-5.0: 0.67 0.30 0.03 0.15 0.03
-4.8: 0.68 0.31 0.02 0.16 0.02
-4.6: 0.55 0.25 0.02 0.13 0.02
-4.4: 0.74 0.34 0.02 0.18 0.03
-4.2: 0.85 0.40 0.02 0.21 0.03
-4.0: 0.94 0.45 0.02 0.22 0.03
-3.8: 0.92 0.47 0.03 0.18 0.03
-3.6: 1.04 0.57 0.03 0.17 0.03
-3.4: 0.81 0.46 0.02 0.12 0.02
-3.2: 0.77 0.45 0.02 0.10 0.02
-3.0: 0.78 0.48 0.02 0.09 0.01
-2.8: 0.61 0.35 0.03 0.10 0.01
-2.6: 0.58 0.21 0.08 0.22 0.01
-2.4: 0.72 0.20 0.15 0.32 0.01
-2.2: 0.51 0.13 0.12 0.23 0.01
-2.0: 0.33 0.08 0.06 0.16 0.01
-1.8: 0.33 0.08 0.03 0.17 0.01
-1.6: 0.63 0.16 0.03 0.35 0.03
-1.4: 0.73 0.20 0.04 0.38 0.02
-1.2: 0.90 0.28 0.04 0.46 0.02
-1.0: 0.87 0.26 0.03 0.46 0.02
-0.8: 1.03 0.31 0.04 0.54 0.03
-0.6: 0.60 0.17 0.04 0.32 0.02
-0.4: 0.38 0.08 0.06 0.22 0.02
-0.2: 0.25 0.04 0.06 0.17 0.01
0.0: 0.04 0.01 0.01 0.03 0.00
0.2: 0.01 0.00 0.00 0.00 0.00
0.4: 0.01 0.00 0.00 0.00 0.00
0.6: 0.02 0.00 0.00 0.00 0.01
0.8: 0.06 0.01 0.00 0.01 0.02
1.0: 0.07 0.01 0.00 0.02 0.02
1.2: 0.15 0.02 0.00 0.03 0.04
1.4: 0.21 0.03 0.01 0.05 0.06
1.6: 0.21 0.04 0.01 0.05 0.05
1.8: 0.27 0.05 0.01 0.06 0.07
2.0: 0.33 0.07 0.01 0.07 0.08
2.2: 0.26 0.05 0.01 0.06 0.06
2.4: 0.31 0.07 0.01 0.06 0.08
2.6: 0.37 0.09 0.01 0.07 0.10
2.8: 0.42 0.10 0.01 0.08 0.11
3.0: 0.49 0.12 0.01 0.10 0.12
3.2: 0.55 0.14 0.01 0.12 0.13
3.4: 0.60 0.16 0.01 0.14 0.14
3.6: 0.60 0.17 0.01 0.16 0.13
3.8: 0.60 0.18 0.01 0.14 0.15
4.0: 0.52 0.15 0.01 0.11 0.14
4.2: 0.41 0.12 0.01 0.08 0.12
4.4: 0.42 0.12 0.01 0.07 0.13
4.6: 0.28 0.08 0.00 0.04 0.10
4.8: 0.17 0.05 0.00 0.01 0.06
5.0: 0.21 0.07 0.00 0.01 0.08
5.2: 0.21 0.07 0.00 0.01 0.08
5.4: 0.15 0.05 0.00 0.01 0.05
5.6: 0.09 0.03 0.00 0.00 0.03
5.8: 0.03 0.01 0.01 0.00 0.01
6.0: 0.02 0.00 0.02 0.00 0.00
6.2: 0.04 0.01 0.03 0.00 0.00
6.4: 0.07 0.01 0.04 0.00 0.01
6.6: 0.15 0.02 0.08 0.01 0.02
6.8: 0.19 0.03 0.10 0.01 0.02
7.0: 0.20 0.03 0.12 0.01 0.02
7.2: 0.29 0.05 0.18 0.02 0.03
7.4: 0.41 0.07 0.28 0.03 0.04
7.6: 0.37 0.07 0.28 0.03 0.04
7.8: 0.20 0.04 0.18 0.02 0.02
8.0: 0.13 0.02 0.10 0.01 0.01
8.2: 0.11 0.01 0.06 0.00 0.01
8.4: 0.13 0.01 0.08 0.00 0.01
8.6: 0.17 0.02 0.09 0.00 0.02
8.8: 0.20 0.02 0.09 0.00 0.02
9.0: 0.23 0.03 0.13 0.01 0.02
9.2: 0.31 0.04 0.19 0.01 0.03
9.4: 0.26 0.03 0.18 0.01 0.02
9.6: 0.36 0.05 0.21 0.01 0.03
9.8: 0.35 0.05 0.16 0.01 0.02
10.0: 0.49 0.06 0.16 0.01 0.03

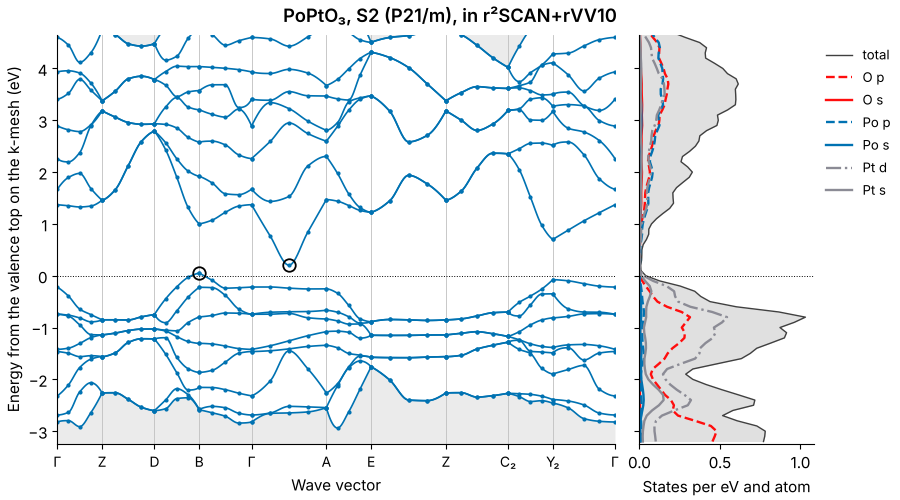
Bands and density of states of S2, in its cell of 10 atoms. The gap is 0.15 eV and indirect. The valence top lies at B with most weight on Pt d, and the conduction bottom between Γ and A with most on Po p. Dots are calculated levels and lines join them in order of energy; only 16 bands round the valence top were kept, and any others lie in the grey areas. Rings mark the band edges.

S6, an ordered state, has 10 atoms in the cell that was calculated.
Its relaxation, from the learned potential's structure, with the volume in Å³/atom, the pressure in GPa, the largest force in eV/Å and the energy in meV/atom above the last step's:
14.157 -1.20 0.200 +7.29
13.875 -0.33 0.177 +4.85
13.590 +0.57 0.203 +1.97
13.560 -1.05 0.298 +2.31
13.529 -0.22 0.043 +0.07
13.564 +0.07 0.046 +0.06
13.555 +0.09 0.042 +0.03
13.565 -0.07 0.035 +0.01
13.560 +0.05 0.007 0.00
Relaxed:
P21/m; a 3.742, b 6.754, c 5.366, α 90.0, β 90.6, γ 90.0
Po 2e 0.315 0.750 0.524
Pt 2b 0.500 0.500 0.000
O 4f 0.260 0.054 0.327
O 2e 0.356 0.250 0.815
Po has 5 O at 2.21–2.32 Å; Pt has 4 O at 2.01–2.03 Å.
By those neighbours, the Po polyhedra share edges with one another and form chains; the Pt polyhedra share corners with one another and form chains. All the bonds between cations and anions together form sheets.

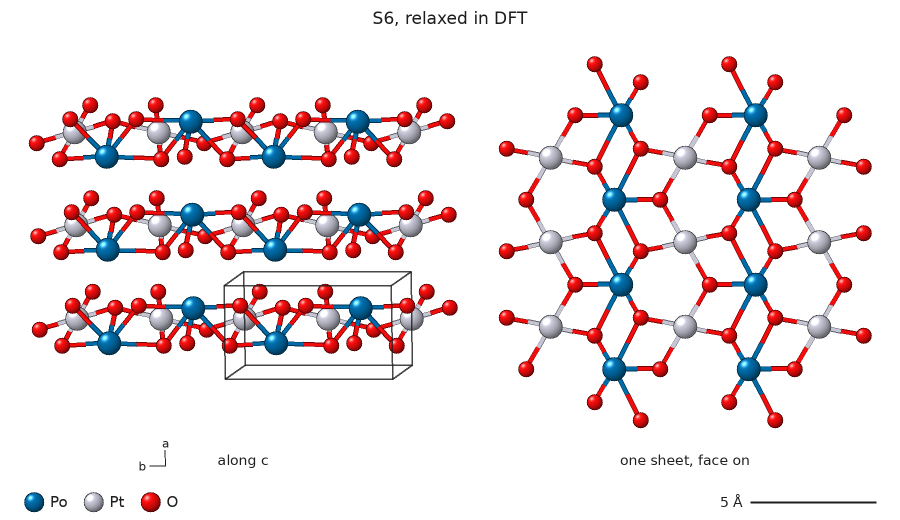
S6, relaxed in DFT, seen along c (left) and as one sheet, face on (right), with its conventional cell outlined.

Volume 13.56 Å³/atom. Energy +17.6 meV/atom above DFT's lowest, where the learned potential had +27.0 above its own lowest of these.
On the final k-mesh, 6×5×4, the largest force is 0.020 eV/Å.
The gap is 0.99 eV, and the smallest direct one 1.41 eV.
The valence top lies at Y_2, and is, by the weights at the k-mesh's own edge, 53% Pt d, 22% O p, 18% Pt s and 3% Po s. Its inverse masses along x, y and z are 0.62, 0.84 and 2.49 per electron mass.
The conduction bottom lies at Γ, and is, by the weights at the k-mesh's own edge, 65% Po p, 22% O p and 6% O s. Its inverse masses along x, y and z are 0.40, 2.77 and 0.56 per electron mass.
The relaxation and the bands in r²SCAN+rVV10 took 2018 s on 16 CPU cores (Intel(R) Xeon(R) Processor).
In our DFT code, on that code's own k-mesh, r²SCAN without rVV10 gives a gap of 1.01 eV and the hybrid with 11.2% exact exchange 1.76 eV. That share is 1/ε∞, with ε∞ = 8.95 from r²SCAN's linear response for S1, since this one's own ε∞ wasn't calculated. Adding the shift gives 1.74 eV.
The bands nearest the valence top, in eV from it:
Γ: -2.36 -2.36 -1.99 -1.82 -1.43 -1.15 -0.99 -0.50 0.99 2.17 2.63 3.59 3.67 3.85 4.89 5.37
Z: -2.08 -2.08 -1.63 -1.63 -1.05 -1.05 -0.99 -0.99 2.34 2.34 2.58 2.58 3.52 3.52 4.63 4.63
D: -2.47 -2.47 -1.41 -1.41 -0.96 -0.96 -0.69 -0.69 2.30 2.30 2.78 2.78 3.98 3.98 4.43 4.43
B: -2.79 -2.31 -1.55 -1.54 -1.13 -1.08 -0.68 -0.17 1.47 1.61 3.05 3.25 3.71 4.00 4.55 5.15
A: -2.52 -1.69 -1.30 -0.93 -0.80 -0.66 -0.55 -0.44 1.28 2.37 2.89 3.29 4.55 5.13 5.58 5.66
E: -1.62 -1.62 -0.93 -0.93 -0.88 -0.88 -0.56 -0.56 2.17 2.17 3.25 3.25 4.53 4.53 4.92 4.92
C_2: -1.46 -1.46 -1.19 -1.19 -0.88 -0.88 -0.56 -0.56 2.86 2.86 3.10 3.10 3.56 3.56 5.19 5.19
Y_2: -2.17 -1.59 -1.54 -1.20 -1.05 -0.79 -0.68 0.00 1.41 3.04 3.38 3.47 3.60 3.92 5.10 5.55
0.25 of the way from Γ to Z: -2.45 -2.21 -1.91 -1.71 -1.47 -1.16 -0.99 -0.54 1.13 2.18 2.61 3.54 3.65 3.80 4.75 5.38
0.5 of the way from Γ to Z: -2.35 -2.04 -1.82 -1.54 -1.44 -1.18 -0.99 -0.65 1.48 2.23 2.59 3.23 3.65 3.80 4.45 5.22
0.75 of the way from Γ to Z: -2.21 -2.01 -1.72 -1.57 -1.18 -1.15 -0.99 -0.82 1.94 2.35 2.54 2.89 3.49 3.76 4.38 4.94
0.25 of the way from Z to D: -2.22 -2.22 -1.48 -1.48 -1.03 -1.03 -0.95 -0.95 2.18 2.18 2.78 2.78 3.56 3.56 4.57 4.57
0.5 of the way from Z to D: -2.40 -2.40 -1.31 -1.31 -1.02 -1.02 -0.87 -0.87 2.14 2.14 2.88 2.88 3.72 3.72 4.48 4.48
0.75 of the way from Z to D: -2.47 -2.47 -1.36 -1.36 -0.98 -0.98 -0.75 -0.75 2.23 2.23 2.82 2.82 3.91 3.91 4.44 4.44
0.25 of the way from D to B: -2.69 -2.20 -1.58 -1.28 -1.05 -0.98 -0.76 -0.51 2.08 2.25 2.68 3.08 3.79 4.14 4.26 4.67
0.5 of the way from D to B: -2.83 -2.11 -1.57 -1.34 -1.21 -0.97 -0.74 -0.33 1.77 2.01 2.74 3.40 3.58 4.14 4.31 4.91
0.75 of the way from D to B: -2.89 -2.24 -1.51 -1.49 -1.20 -1.03 -0.70 -0.21 1.55 1.74 2.91 3.39 3.63 4.04 4.48 5.09
0.25 of the way from B to Γ: -2.87 -2.28 -1.55 -1.48 -1.11 -1.11 -0.75 -0.36 1.23 2.07 2.93 2.97 3.98 4.04 4.46 5.20
0.5 of the way from B to Γ: -2.67 -2.24 -1.61 -1.39 -1.23 -1.07 -0.93 -0.67 1.10 2.52 2.62 2.85 3.91 4.23 4.46 5.31
0.75 of the way from B to Γ: -2.34 -2.28 -1.82 -1.63 -1.38 -1.10 -1.01 -0.60 1.03 2.26 2.64 3.28 3.79 3.97 4.77 5.40
0.25 of the way from Γ to A: -2.28 -2.16 -1.62 -1.43 -1.39 -1.13 -0.93 -0.68 1.20 2.53 2.64 3.24 3.68 4.12 4.78 5.20
0.5 of the way from Γ to A: -2.08 -1.91 -1.33 -1.29 -1.08 -1.03 -0.88 -0.55 1.48 2.32 3.04 3.46 3.77 4.56 4.79 4.99
0.75 of the way from Γ to A: -2.12 -1.70 -1.21 -1.08 -0.91 -0.71 -0.66 -0.47 1.63 2.00 3.01 3.44 4.21 4.98 5.31 5.33
0.25 of the way from A to E: -2.42 -1.54 -1.29 -0.90 -0.86 -0.67 -0.58 -0.45 1.35 2.48 2.92 3.18 4.55 5.09 5.46 5.56
0.5 of the way from A to E: -2.09 -1.33 -1.25 -0.96 -0.86 -0.70 -0.62 -0.47 1.54 2.73 2.94 3.00 4.53 4.99 5.17 5.32
0.75 of the way from A to E: -1.83 -1.42 -1.06 -0.97 -0.89 -0.76 -0.62 -0.50 1.83 2.53 3.12 3.15 4.47 4.80 4.91 5.07
0.25 of the way from E to Z: -1.77 -1.77 -1.06 -1.06 -0.86 -0.86 -0.47 -0.47 2.46 2.46 3.06 3.06 4.34 4.34 4.81 4.81
0.5 of the way from E to Z: -1.86 -1.86 -1.17 -1.17 -0.92 -0.92 -0.53 -0.53 2.64 2.64 3.01 3.01 3.91 3.91 4.38 4.38
0.75 of the way from E to Z: -2.09 -2.09 -1.33 -1.33 -0.98 -0.98 -0.86 -0.86 2.33 2.33 2.97 2.97 3.64 3.64 4.30 4.30
0.25 of the way from Z to C_2: -2.05 -2.05 -1.46 -1.46 -1.02 -1.02 -0.98 -0.98 2.38 2.38 2.69 2.69 3.60 3.60 4.54 4.54
0.5 of the way from Z to C_2: -1.81 -1.81 -1.22 -1.22 -0.97 -0.97 -0.83 -0.83 2.50 2.50 2.83 2.83 3.77 3.77 4.62 4.62
0.75 of the way from Z to C_2: -1.59 -1.59 -1.14 -1.14 -0.93 -0.93 -0.61 -0.61 2.75 2.75 2.92 2.92 3.71 3.71 5.01 5.01
0.25 of the way from C_2 to Y_2: -1.62 -1.36 -1.28 -1.12 -0.93 -0.84 -0.71 -0.36 2.40 3.00 3.16 3.28 3.57 3.59 5.15 5.27
0.5 of the way from C_2 to Y_2: -1.82 -1.47 -1.26 -1.12 -1.00 -0.82 -0.78 -0.17 1.92 3.02 3.26 3.41 3.61 3.73 5.13 5.38
0.75 of the way from C_2 to Y_2: -2.05 -1.56 -1.40 -1.18 -1.04 -0.81 -0.72 -0.04 1.55 3.03 3.34 3.45 3.61 3.87 5.11 5.50
0.25 of the way from Y_2 to Γ: -2.02 -1.61 -1.52 -1.26 -1.09 -0.85 -0.74 -0.11 1.31 2.82 3.08 3.24 3.73 4.43 4.91 5.40
0.5 of the way from Y_2 to Γ: -2.11 -1.72 -1.52 -1.47 -1.24 -1.01 -0.84 -0.39 1.16 2.63 2.83 3.01 3.71 4.54 4.97 5.06
0.75 of the way from Y_2 to Γ: -2.39 -2.02 -1.76 -1.64 -1.44 -1.11 -0.94 -0.53 1.04 2.36 2.67 3.23 3.69 4.07 4.91 5.35
The density of states per eV and atom, smeared by 0.1 eV, against the energy in eV from the valence top. An orbital's share counts only what lies in the atoms' spheres. Energies with no states are left out. Columns: total, O p, Pt s, Pt d, Po p.
-8.0: 0.14 0.05 0.01 0.02 0.02
-7.8: 0.30 0.13 0.04 0.06 0.03
-7.6: 0.68 0.29 0.10 0.13 0.05
-7.4: 0.79 0.34 0.09 0.13 0.08
-7.2: 0.74 0.32 0.07 0.09 0.08
-7.0: 0.49 0.21 0.07 0.06 0.05
-6.8: 0.48 0.21 0.08 0.06 0.04
-6.6: 0.58 0.26 0.07 0.07 0.06
-6.4: 0.58 0.26 0.08 0.07 0.06
-6.2: 0.60 0.28 0.07 0.09 0.06
-6.0: 0.73 0.34 0.09 0.13 0.05
-5.8: 0.85 0.39 0.11 0.15 0.06
-5.6: 0.58 0.27 0.05 0.10 0.04
-5.4: 0.60 0.28 0.02 0.11 0.04
-5.2: 0.65 0.32 0.03 0.11 0.04
-5.0: 0.50 0.26 0.02 0.08 0.02
-4.8: 0.54 0.28 0.02 0.08 0.03
-4.6: 0.61 0.32 0.02 0.09 0.03
-4.4: 0.71 0.38 0.01 0.10 0.03
-4.2: 0.86 0.48 0.01 0.11 0.03
-4.0: 0.79 0.44 0.01 0.11 0.02
-3.8: 0.70 0.41 0.01 0.09 0.01
-3.6: 0.87 0.51 0.02 0.11 0.02
-3.4: 0.85 0.49 0.01 0.11 0.02
-3.2: 0.77 0.45 0.01 0.11 0.01
-3.0: 0.78 0.44 0.02 0.14 0.01
-2.8: 0.71 0.40 0.02 0.12 0.01
-2.6: 0.45 0.21 0.03 0.10 0.01
-2.4: 0.39 0.11 0.06 0.16 0.01
-2.2: 0.39 0.07 0.09 0.21 0.01
-2.0: 0.44 0.08 0.10 0.24 0.01
-1.8: 0.37 0.06 0.07 0.21 0.01
-1.6: 0.60 0.09 0.06 0.39 0.02
-1.4: 0.96 0.17 0.08 0.60 0.04
-1.2: 1.16 0.22 0.13 0.73 0.03
-1.0: 1.33 0.29 0.16 0.80 0.03
-0.8: 1.09 0.27 0.12 0.63 0.02
-0.6: 0.78 0.20 0.06 0.43 0.03
-0.4: 0.36 0.10 0.02 0.19 0.02
-0.2: 0.10 0.03 0.01 0.06 0.00
0.0: 0.01 0.00 0.00 0.01 0.00
1.0: 0.03 0.01 0.00 0.00 0.01
1.2: 0.06 0.01 0.00 0.01 0.02
1.4: 0.11 0.02 0.00 0.02 0.03
1.6: 0.22 0.04 0.00 0.05 0.06
1.8: 0.22 0.04 0.00 0.05 0.06
2.0: 0.19 0.04 0.00 0.05 0.04
2.2: 0.35 0.07 0.01 0.11 0.07
2.4: 0.50 0.11 0.01 0.15 0.10
2.6: 0.55 0.13 0.02 0.16 0.11
2.8: 0.48 0.12 0.01 0.14 0.10
3.0: 0.58 0.16 0.01 0.17 0.11
3.2: 0.47 0.13 0.01 0.14 0.09
3.4: 0.28 0.08 0.01 0.07 0.07
3.6: 0.31 0.08 0.01 0.05 0.10
3.8: 0.34 0.08 0.02 0.04 0.12
4.0: 0.35 0.09 0.02 0.04 0.12
4.2: 0.44 0.12 0.01 0.05 0.16
4.4: 0.47 0.13 0.01 0.05 0.17
4.6: 0.41 0.12 0.01 0.04 0.15
4.8: 0.48 0.14 0.01 0.03 0.21
5.0: 0.51 0.15 0.01 0.03 0.22
5.2: 0.42 0.13 0.00 0.02 0.19
5.4: 0.19 0.06 0.01 0.01 0.08
5.6: 0.04 0.01 0.00 0.00 0.02
5.8: 0.02 0.00 0.01 0.00 0.00
6.0: 0.04 0.01 0.02 0.00 0.00
6.2: 0.07 0.01 0.03 0.01 0.01
6.4: 0.16 0.03 0.06 0.01 0.02
6.6: 0.35 0.07 0.10 0.02 0.05
6.8: 0.56 0.11 0.19 0.04 0.07
7.0: 0.42 0.08 0.20 0.03 0.05
7.2: 0.18 0.03 0.12 0.01 0.02
7.4: 0.17 0.03 0.17 0.01 0.02
7.6: 0.22 0.04 0.22 0.02 0.02
7.8: 0.18 0.03 0.18 0.01 0.02
8.0: 0.21 0.03 0.22 0.01 0.02
8.2: 0.21 0.03 0.21 0.01 0.02
8.4: 0.27 0.04 0.27 0.02 0.03
8.6: 0.20 0.02 0.16 0.01 0.02
8.8: 0.17 0.02 0.13 0.01 0.02
9.0: 0.15 0.02 0.11 0.00 0.01
9.2: 0.14 0.01 0.09 0.00 0.01
9.4: 0.19 0.02 0.05 0.00 0.01
9.6: 0.15 0.01 0.04 0.00 0.01
9.8: 0.16 0.02 0.04 0.00 0.01
10.0: 0.22 0.02 0.04 0.00 0.01
10.2: 0.18 0.02 0.04 0.00 0.01
10.4: 0.14 0.01 0.02 0.00 0.01

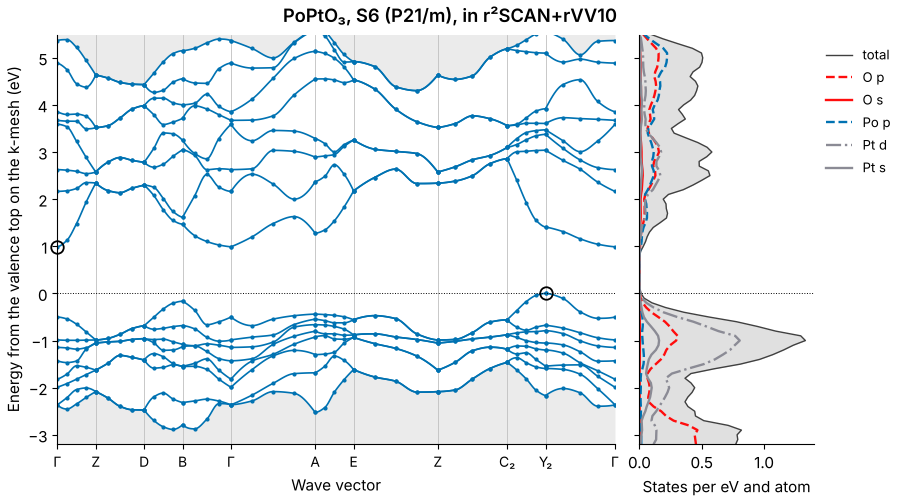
Bands and density of states of S6, in its cell of 10 atoms. The gap is 0.99 eV and indirect. The valence top lies at Y₂ with most weight on Pt d, and the conduction bottom at Γ with most on Po p. Dots are calculated levels and lines join them in order of energy; only 16 bands round the valence top were kept, and any others lie in the grey areas. Rings mark the band edges.
